# Bound pairs of defects: ErAs3O9, polymorph S2

The nominal charges in ErAs3O9 are Er +3, As +5 and O -2.

Defects of opposite charge attract, and two antisites that undo each other can sit side by side. So the cheapest neutral exchanges or pairs of vacancies were put in one cell and relaxed, the first on its chosen site and the second on the nearest site of its kind. A vacancy near its own interstitial wasn't tried. Such a pair may heal, but where it doesn't it can be much cheaper than the two apart. Such a cell is neutral, but its dipole still meets its images. That is taken away as for two point charges, of the size that the two have when apart, in the static permittivity, and half of it joins the error bar, taken at their nominal charges if those are larger.

The supercell of 78 atoms, the settings of VASP's r²SCAN+rVV10, the formation energy and the crystal's chemical potentials are those of the native point defects. There the perfect cell's energy was −923.7851 eV, and HSE06's band edges gave E_v = 1.247 eV and a gap of 5.31 eV.

## The As-on-Er antisite with the Er-on-As antisite

The two sites are 3.70 Å apart in the perfect crystal. VASP printed this energy after each step of the relaxation, in eV, and then these last iterations.

```
   1 F= -.90616819E+03 E0= -.90616374E+03  d E =-.889887E-02
   1 F= -.91370510E+03 E0= -.91369982E+03  d E =-.913705E+03
   2 F= -.91429656E+03 E0= -.91429316E+03  d E =-.914297E+03
   3 F= -.91415388E+03 E0= -.91415387E+03  d E =-.914154E+03
   4 F= -.91539598E+03 E0= -.91539595E+03  d E =-.915396E+03
   5 F= -.91640082E+03 E0= -.91640082E+03  d E =-.916401E+03
   6 F= -.91654302E+03 E0= -.91654302E+03  d E =-.916543E+03
   7 F= -.91663791E+03 E0= -.91663791E+03  d E =-.916638E+03
   8 F= -.91677877E+03 E0= -.91677877E+03  d E =-.916779E+03
   9 F= -.91687220E+03 E0= -.91687220E+03  d E =-.916872E+03
  10 F= -.91694292E+03 E0= -.91694292E+03  d E =-.916943E+03
  11 F= -.91704038E+03 E0= -.91704038E+03  d E =-.917040E+03
  12 F= -.91712117E+03 E0= -.91712117E+03  d E =-.917121E+03
  13 F= -.91720417E+03 E0= -.91720417E+03  d E =-.917204E+03
  14 F= -.91727489E+03 E0= -.91727489E+03  d E =-.917275E+03
  15 F= -.91730016E+03 E0= -.91730016E+03  d E =-.917300E+03
  16 F= -.91736676E+03 E0= -.91736676E+03  d E =-.917367E+03
  17 F= -.91734247E+03 E0= -.91734247E+03  d E =-.917342E+03
  18 F= -.91741490E+03 E0= -.91741490E+03  d E =-.917415E+03
  19 F= -.91742715E+03 E0= -.91742715E+03  d E =-.917427E+03
  20 F= -.91738869E+03 E0= -.91738869E+03  d E =-.917389E+03
  21 F= -.91745129E+03 E0= -.91745129E+03  d E =-.917451E+03
  22 F= -.91740701E+03 E0= -.91740701E+03  d E =-.917407E+03
  23 F= -.91746557E+03 E0= -.91746557E+03  d E =-.917466E+03
  24 F= -.91745649E+03 E0= -.91745649E+03  d E =-.917456E+03
  25 F= -.91743652E+03 E0= -.91743652E+03  d E =-.917437E+03
  26 F= -.91713536E+03 E0= -.91713536E+03  d E =-.917135E+03
  27 F= -.91742364E+03 E0= -.91742364E+03  d E =-.917424E+03
  28 F= -.91744309E+03 E0= -.91744309E+03  d E =-.917443E+03
  29 F= -.91610826E+03 E0= -.91610826E+03  d E =-.916108E+03
  30 F= -.91743030E+03 E0= -.91743030E+03  d E =-.917430E+03
   1 F= -.91743287E+03 E0= -.91743287E+03  d E =-.122586E-27
   1 F= -.91746657E+03 E0= -.91746657E+03  d E =-.209346E-33

       N       E                     dE             d eps       ncg     rms          rms(c)
DAV:   1    -0.917466549369E+03   -0.91747E+03   -0.36870E-04   272   0.225E-01    0.549E-02
DAV:   2    -0.917466564816E+03   -0.15447E-04   -0.15768E-04   280   0.692E-02    0.330E-02
DAV:   3    -0.917466574036E+03   -0.92194E-05   -0.10854E-04   296   0.124E-01
   1 F= -.91746657E+03 E0= -.91746657E+03  d E =-.209346E-33

  free  energy   TOTEN  =      -917.46657404 eV
  energy  without entropy=     -917.46657404  energy(sigma->0) =     -917.46657404
```

With the other k-point the same atoms gave this.

```
   1 F= -.91740767E+03 E0= -.91740767E+03  d E =-.246356E-28
```

Among the native defects, the two relaxed states gave these values.

| State | E_defect − E_perfect (eV) | Far atoms' constant (V) | E_corr (eV) | E_f against the pure elements, at E_F = 0 (eV) |
|---|---|---|---|---|
| As-on-Er antisite at 0 | 28.170 | 0.000 | 0.000 | 9.10 |
| Er-on-As antisite at 0 | −20.075 | 0.000 | 0.000 | −1.01 |

The pair's cell lies −917.4666 − (−923.7851) = 6.319 eV from the perfect one, and its largest force ended at 0.137 eV/Å. The relaxation and the second sampling of k took 83 min of wall time on 16 CPU cores. Far apart the two are cheapest at charges 0 and 0, where they cost (28.170) + (0.000) + (−20.075) + (0.000) = 8.095 eV, counting each one's difference and its correction. Their binding energy is 8.095 − (6.319) = 1.78 ± 0.11 eV, where a positive value means that they attract. The error bar covers the k-points, the corrections and the three relaxations, and leaves out strain between images and the functional. An exchange adds and removes nothing, so the pair costs 6.32 eV under any conditions.

At the undoped crystal's Fermi level at 600 K a lone defect can take another charge. In their lowest charges there, the two cost 6.38 eV when O-rich and 5.16 eV when O-poor, so against those the neutral pair is bound by 0.07 and −1.15 eV. A charged pair wasn't tried, and could bind more.

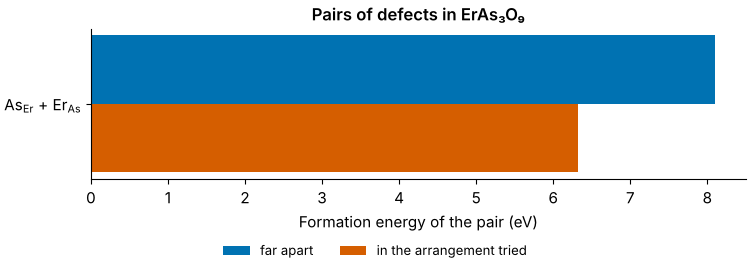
Each neutral pair's formation energy with its two defects far apart, and with the second on the nearest site of its kind to the first one's chosen site, which needn't be the closest pair in the crystal. The difference is their binding energy. A subscript is the site.

One arrangement of each pair was tried: the first defect on its chosen site, and the second on the nearest to that, which needn't be its own best. Another may bind more strongly.
